# Isotope shifts of the vibrations: Ba5MgZnFeAgBr18, polymorph F1

The nominal charges in Ba5MgZnFeAgBr18 are Ba +2, Mg +2, Zn +2, Fe +2, Ag +2 and Br -1.

The state of this polymorph that was run is F3-1.

The modes are from r²SCAN+rVV10 with a Hubbard U of 1.39 eV on Ag and 4.16 eV on Fe, in our DFT code. The log of the vibrations tells of the spins and the U.

Changing an isotope changes the masses and leaves the force constants alone, so the shifts show which atoms each line belongs to. The dynamical matrix was built again from the force constants that were calculated for the vibrations at Γ, with each of the elements below in turn given another mass, and modes were paired by the overlap of their eigenvectors. A star marks a pair whose squared overlap is under 0.7, where the new mass mixes neighbouring modes and the shift means little. The masses are physical constants.

| Element | Usual mass (amu) | Substituted mass (amu) |
| --- | --- | --- |
| Mg | 24.305 | 25.983 |
| Fe | 55.845 | 56.935 |
| Zn | 65.380 | 67.925 |
| Br | 79.904 | 80.916 |
| Ag | 107.868 | 108.905 |
| Ba | 137.327 | 133.905 |

| cm⁻¹ | Symmetry | Mg's share (%), and shift with ²⁶Mg (cm⁻¹) | Fe's share (%), and shift with ⁵⁷Fe (cm⁻¹) | Zn's share (%), and shift with ⁶⁸Zn (cm⁻¹) | Br's share (%), and shift with ⁸¹Br (cm⁻¹) | Ag's share (%), and shift with ¹⁰⁹Ag (cm⁻¹) | Ba's share (%), and shift with ¹³⁴Ba (cm⁻¹) |
| --- | --- | --- | --- | --- | --- | --- | --- |
| 23.8 | A | 1, -0.01 | 0, 0.00 | 1, 0.00 | 21, -0.03 | 62, -0.07 | 14, 0.04 |
| 30.0 | A | 0, 0.00 | 1, 0.00 | 0, 0.00 | 39, -0.07 | 36, -0.05 | 23, 0.09 |
| 32.4 | A | 1, -0.01 | 0, 0.00 | 1, -0.01 | 58, -0.12 | 14, -0.02 | 27, 0.11 |
| 32.7 | A | 0, 0.00 | 3, -0.01 | 4, -0.03 | 52, -0.11 | 23, -0.03 | 18, 0.07 |
| 34.3 | A | 2, -0.03 | 2, -0.01 | 3, -0.02 | 54, -0.12 | 11, -0.02 | 27, 0.12 |
| 37.6 | A | 1, -0.01 | 2, -0.01 | 1, -0.01 | 40, -0.10 | 16, -0.03 | 40, 0.19 |
| 39.0 | A | 0, 0.00 | 1, 0.00 | 1, -0.01 | 54, -0.13 | 12, -0.02 | 32, 0.16 |
| 42.5 | A | 2, -0.02 | 2, -0.01 | 6, -0.05 | 54, -0.14 | 7, -0.01 | 30, 0.16 |
| 44.6 | A | 0, 0.00 | 2, -0.01 | 1, -0.01 | 72, -0.20 | 0, 0.00 | 25, 0.14 |
| 46.0 | A | 0, -0.01 | 2, -0.01 | 2, -0.02 | 48, -0.14 | 11, -0.02 | 36, 0.21 |
| 48.5 | A | 1, -0.01 | 1, 0.00 | 4, -0.04 | 47, -0.14 | 4, -0.01 | 44, 0.27 |
| 49.0 | A | 0, 0.00 | 2, -0.01 | 5, -0.05 | 57, -0.17 | 1, 0.00 | 34, 0.21 |
| 50.9 | A | 0, -0.01 | 1, 0.00 | 1, -0.01 | 57, -0.18 | 4, -0.01 | 36, 0.23 |
| 53.5 | A | 1, -0.01 | 2, -0.01 | 5, -0.06 | 58, -0.20 | 7, -0.02 | 26, 0.17 |
| 54.3 | A | 1, -0.02 | 0, 0.00 | 2, -0.03 | 63, -0.22 | 3, -0.01 | 30, 0.21 |
| 57.0 | A | 2, -0.04 | 3, -0.02 | 2, -0.03 | 64, -0.23 | 2, 0.00 | 27, 0.19 |
| 58.1 | A | 0, -0.01 | 0, 0.00 | 1, -0.01 | 64, -0.23 | 2, 0.00 | 33, 0.24 |
| 59.7 | A | 0, 0.00 | 1, -0.01 | 1, -0.02 | 66, -0.25 | 1, 0.00 | 30, 0.23 |
| 61.6 | A | 1, -0.02 | 0, 0.00 | 9, -0.12 | 59, -0.23 | 4, -0.01 | 26, 0.20 |
| 62.6 | A | 1, -0.02 | 1, 0.00 | 3, -0.03 | 75, -0.30 | 1, 0.00 | 20, 0.16 |
| 64.2 | A | 1, -0.01 | 2, -0.01 | 4, -0.05 | 71, -0.29 | 0, 0.00 | 22, 0.18 |
| 66.4 | A | 1, -0.02 | 2, -0.01 | 6, -0.08 | 62, -0.26 | 0, 0.00 | 29, 0.25 |
| 68.0 | A | 0, -0.01 | 1, 0.00 | 1, -0.01 | 68, -0.29 | 0, 0.00 | 30, 0.26 |
| 69.1 | A | 0, -0.01 | 0, 0.00 | 4, -0.06 | 66, -0.29 | 1, 0.00 | 28, 0.24 |
| 70.7 | A | 0, -0.01 | 0, 0.00 | 1, -0.02 | 74, -0.33 | 0, 0.00 | 23, 0.21 |
| 72.1 | A | 1, -0.02 | 2, -0.02 | 1, -0.01 | 78, -0.35 | 1, 0.00 | 18, 0.16 |
| 73.5 | A | 0, 0.00 | 2, -0.02 | 8, -0.12 | 70, -0.32 | 0, 0.00 | 18, 0.17 |
| 75.8 | A | 0, 0.00 | 1, 0.00 | 3, -0.05 | 75, -0.36 | 2, -0.01 | 18, 0.17 |
| 76.8 | A | 1, -0.02 | 1, -0.01 | 2, -0.02 | 85, -0.41 | 0, 0.00 | 11, 0.12 |
| 78.4 | A | 0, -0.01 | 0, 0.00 | 4, -0.05 | 74, -0.36 | 0, 0.00 | 21, 0.22 |
| 80.1 | A | 1, -0.02 | 1, -0.01 | 4, -0.06 | 75, -0.38 | 0, 0.00 | 20, 0.20 |
| 82.4 | A | 0, 0.00 | 0, 0.00 | 3, -0.05 | 79, -0.42 | 0, 0.00 | 17, 0.16 |
| 83.0 | A | 0, 0.00 | 1, 0.00 | 2, -0.04 | 67, -0.35 | 0, 0.00 | 30, 0.32 |
| 84.7 | A | 0, -0.01 | 2, -0.01 | 2, -0.03 | 74, -0.40 | 1, 0.00 | 21, 0.23 |
| 86.5 | A | 0, -0.01 | 1, 0.00 | 2, -0.03 | 81, -0.44 | 0, 0.00 | 16, 0.18 |
| 87.1 | A | 0, -0.01 | 3, -0.02 | 1, -0.02 | 69, -0.38 | 0, 0.00 | 26, 0.29 |
| 88.9 | A | 0, -0.01 | 0, 0.00 | 5, -0.08 | 69, -0.39 | 1, -0.01 | 24, 0.27 |
| 90.0 | A | 0, -0.02 | 3, -0.02 | 2, -0.04 | 72, -0.40 | 0, 0.00 | 22, 0.26 |
| 92.1 | A | 1, -0.04 | 2, -0.02 | 0, 0.00 | 70, -0.41 | 0, 0.00 | 27, 0.29 |
| 92.7 | A | 0, -0.01 | 0, 0.00 | 0, -0.01 | 74, -0.43 | 0, 0.00 | 24, 0.31 |
| 93.5 | A | 2, -0.06 | 2, -0.02 | 1, -0.02 | 77, -0.45 | 0, 0.00 | 17, 0.21 |
| 96.7 | A | 1, -0.03 | 0, 0.00 | 2, -0.03 | 80, -0.49 | 0, 0.00 | 17, 0.21 |
| 98.7 | A | 2, -0.06 | 1, -0.01 | 0, -0.01 | 83, -0.51 | 0, 0.00 | 14, 0.18 |
| 103.0 | A | 1, -0.06 | 0, 0.00 | 1, -0.02 | 79, -0.52 | 0, 0.00 | 18, 0.19 |
| 103.2 | A | 1, -0.02 | 4, -0.04 | 1, -0.02 | 77, -0.50 | 0, 0.00 | 17, 0.26 |
| 104.5 | A | 0, -0.01 | 1, -0.01 | 2, -0.04 | 87, -0.57 | 0, 0.00 | 10, 0.13 |
| 106.4 | A | 4, -0.14 | 1, -0.01 | 1, -0.02 | 82, -0.55 | 0, 0.00 | 12, 0.16 |
| 106.9 | A | 0, 0.00 | 2, -0.02 | 2, -0.03 | 74, -0.50 | 0, 0.00 | 23, 0.31 |
| 108.7 | A | 1, -0.04 | 1, -0.01 | 1, -0.03 | 68, -0.46 | 0, 0.00 | 29, 0.40 |
| 109.6 | A | 1, -0.02 | 2, -0.02 | 0, 0.00 | 82, -0.56 | 0, 0.00 | 15, 0.21 |
| 112.1 | A | 1, -0.03 | 3, -0.03 | 2, -0.05 | 79, -0.56 | 0, 0.00 | 15, 0.22 |
| 113.6 | A | 1, -0.03 | 2, -0.03 | 3, -0.07 | 79, -0.56 | 0, 0.00 | 14, 0.21 |
| 116.0 | A | 1, -0.03 | 2, -0.02 | 1, -0.02 | 85, -0.62 | 0, 0.00 | 11, 0.16 |
| 119.0 | A | 1, -0.04 | 2, -0.02 | 1, -0.02 | 82, -0.61 | 0, 0.00 | 14, 0.22 |
| 121.8 | A | 0, 0.00 | 1, -0.01 | 1, -0.01 | 65, -0.49 | 0, 0.00 | 34, 0.53 |
| 122.7 | A | 1, -0.03 | 4, -0.05 | 0, 0.00 | 86, -0.67 | 0, 0.00 | 9, 0.12 |
| 123.7 | A | 1, -0.02 | 4, -0.05 | 0, 0.00 | 80, -0.61 | 0, 0.00 | 16, 0.27 |
| 125.6 | A | 0, -0.02 | 1, -0.01 | 2, -0.05 | 91, -0.72 | 0, 0.00 | 5, 0.09 |
| 127.2 | A | 0, -0.01 | 2, -0.03 | 1, -0.02 | 79, -0.63 | 0, 0.00 | 18, 0.30 |
| 128.1 | A | 1, -0.03 | 1, -0.01 | 1, -0.01 | 86, -0.69 | 0, 0.00 | 12, 0.19 |
| 129.9 | A | 1, -0.03 | 1, -0.01 | 2, -0.04 | 90, -0.73 | 0, 0.00 | 7, 0.13 |
| 134.6 | A | 0, -0.01 | 4, -0.05 | 0, 0.00 | 89, -0.76 | 0, 0.00 | 6, 0.10 |
| 136.7 | A | 0, -0.01 | 0, 0.00 | 1, -0.02 | 83, -0.71 | 0, 0.00 | 15, 0.27 |
| 139.7 | A | 0, -0.02 | 0, 0.00 | 0, 0.00 | 86, -0.75 | 0, 0.00 | 13, 0.24 |
| 142.9 | A | 0, -0.01 | 0, 0.00 | 0, -0.01 | 82, -0.73 | 0, 0.00 | 18, 0.33 |
| 146.8 | A | 2, -0.12 | 2, -0.02 | 0, 0.00 | 94, -0.86 | 0, 0.00 | 2, 0.04 |
| 168.6 | A | 0, 0.00 | 0, -0.01 | 12, -0.40 | 87, -0.92 | 0, 0.00 | 1, 0.03 |
| 175.4 | A | 0, -0.01 | 0, -0.01 | 15, -0.49 | 64, -0.71 | 20, -0.18 | 1, 0.02 |
| 178.3 | A | 0, -0.02 | 3, -0.05 | 2, -0.08 | 84, -0.94 | 10, -0.09 | 0, 0.01 |
| 182.3 | A | 0, -0.01 | 0, -0.01 | 14, -0.44 | 65, -0.73 | 21, -0.17 | 0, 0.01 |
| 188.3 | A | 1, -0.08 | 0, 0.00 | 46, -1.59 | 52, -0.61 | 0, 0.00 | 1, 0.02 |
| 222.6 | A | 31, -2.82 | 42, -0.94 | 0, -0.02 | 26, -0.37 | 0, 0.00 | 0, 0.01 |
| 230.6 | A | 18, -1.19 | 42, -0.97 | 10, -1.03 | 29, -0.42 | 0, 0.00 | 1, 0.02 |
| 233.5 | A | 4, -0.45 | 9, -0.16 | 52, -1.69 | 34, -0.50 | 0, 0.00 | 0, 0.01 |
| 242.0 | A | 57, -4.46 | 17, -0.39 | 2, -0.09 | 23, -0.35 | 0, 0.00 | 0, 0.01 |
| 258.2 | A | 43, -3.61 | 32, -0.79 | 0, -0.02 | 24, -0.39 | 0, 0.00 | 0, 0.01 |
| 264.2 | A | 66, -6.95 | 14, -0.85* | 0, 0.00 | 19, -0.35 | 0, 0.00 | 1, 0.02 |
| 265.0 | A | 29, -0.80 | 40, -0.50* | 0, -0.01 | 31, -0.47 | 0, 0.00 | 0, 0.01 |

For a small change of mass, or a mode that the element dominates, and unless the mode mixes with a near one of its own symmetry, a shift is close to ω[√(1 − s(1 − m/m′)) − 1], where m and m′ are the two masses and s is the element's share of the kinetic energy. That is exact for a diatomic molecule, and for any mode to first order in the change of mass. For the mode at 264 cm⁻¹ (A) with ²⁶Mg that is 264.2 × [√(1 − 0.658 × 0.0646) − 1] = -5.68 cm⁻¹, against -6.95 from the whole matrix. The shifts are harmonic, and leave out the change of volume and the disorder of a mixture of isotopes.

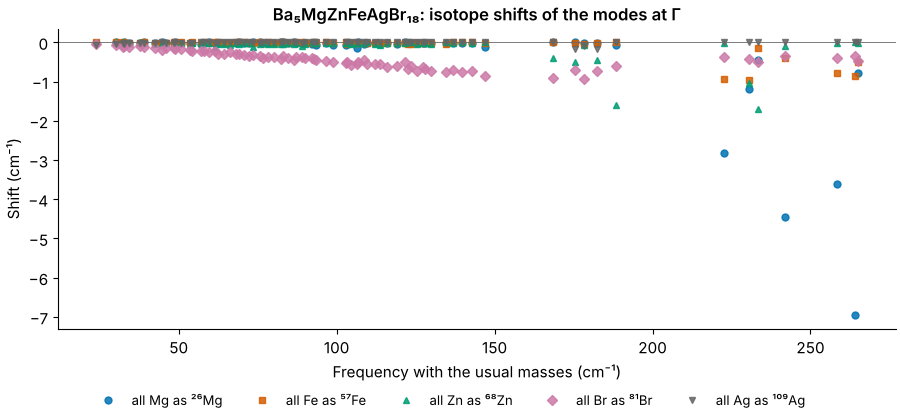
How far each real mode at Γ of polymorph F1 of Ba5MgZnFeAgBr18 moves when all atoms of one element are given another isotope's mass.
